# Thermal conductivity of the lattice: Er3Bi8Sb, polymorph F1

The DFT runs are in VASP (r²SCAN+rVV10).

Er3Bi8Sb is treated as an alloy, with no charges.

The phonons here are calculated in the learned interatomic potential that was used for the structure search.

Phonons carry heat in two ways. Each mode travels as a particle until it is scattered, which gives κ = Σ c·v·v·τ/V from its heat capacity c, group velocity v and lifetime τ. Where branches lie closer together than their widths, heat also passes between them like a wave. That second part, the coherence, comes from the terms of the Green–Kubo formula that join two different branches at one wave vector, each weighted by a Lorentzian of their difference in frequency with the sum of their widths. It is negligible in simple crystals, but its share grows with temperature, and it can dominate in large or soft cells. Both need the modes' widths, and so the cubic part of the energy.

Polymorph F1 is an ensemble of orderings. The values are for ordering F1-1 (Cm, 24 atoms) and ordering F1-9 (P1, 48 atoms), which stand for 81% and 19% of its weight at 300 K, each for itself and for any uncalculated orderings that are assigned to it. Its values are their averages with those weights, scaled to add up to one, at every temperature, and a spread is their weighted standard deviation. Each is a periodic ordering, so disorder within a crystal isn't included.

## Ordering F1-1

The structure (24 atoms in the primitive cell) is at rest in the potential, and its harmonic constants come from a supercell of 1248 atoms.

### How anharmonic it is

Six supercells were drawn at each temperature from the harmonic phonons' own distribution of displacements, with zero-point motion and without modes under 0.3 THz. The measure is the rms of the force that the harmonic constants miss, over the rms of the whole force. The test's supercell is smaller than the phonons', and has harmonic constants of its own. Perturbation theory is taken here to be rough where that passes 0.4.

| T (K) | All atoms | Sb | Er | Bi |
| --- | --- | --- | --- | --- |
| 100 | 0.163 | 0.142 | 0.136 | 0.182 |
| 300 | 0.316 | 0.238 | 0.246 | 0.358 |
| 600 | 0.413 | 0.310 | 0.323 | 0.465 |

### Third-order force constants

Each atom of the primitive cell was moved by ±0.03 Å along each axis, together with each atom within 6.59 Å of it, in a supercell of 144 atoms. That took 34,128 supercells. From the force F on a third atom, Φ = −[F(+,+) − F(+,−) − F(−,+) + F(−,−)]/(4h²), where h is the step. The constants were kept for the 17,856 ordered sets of three atoms, the first in the primitive cell, that all lie within that range of one another. They should not depend on the order of the three, and averaging over the orders changed them by 2.72%. They should also sum to zero over any one atom, since moving the whole crystal costs nothing. The cut-off breaks that rule slightly, and restoring it changed them by 3.15%.

### Widths

A mode decays into two others, or merges with one, at a rate given by the golden rule, and its width is that rate over 2π. The sum runs over a mesh of 260 wave vectors, of which 77 are distinct, with tetrahedra for the conservation of energy. Natural isotopes add a width that doesn't depend on temperature. Widths here are full widths in THz, and a lifetime is τ = 1/(2π × width). These are the optical modes at Γ. The rule fails for a mode that is wider than its frequency, and overstates the isotopes' width in a flat branch.

| Mode | THz | Width at 100 K | 300 K | 600 K | From isotopes | Lifetime at 300 K (ps) |
| --- | --- | --- | --- | --- | --- | --- |
| 4 | 0.40 | 0.0314 | 0.0972 | 0.1949 | 0.0000 | 1.64 |
| 5 | 0.72 | 0.0423 | 0.1336 | 0.2685 | 0.0000 | 1.19 |
| 6 | 0.74 | 0.0082 | 0.0256 | 0.0514 | 0.0000 | 6.22 |
| 7 | 0.82 | 0.0229 | 0.0709 | 0.1422 | 0.0000 | 2.25 |
| 8 | 0.90 | 0.0091 | 0.0287 | 0.0576 | 0.0000 | 5.55 |
| 9 | 0.99 | 0.0157 | 0.0491 | 0.0986 | 0.0000 | 3.24 |
| 10 | 1.03 | 0.0203 | 0.0629 | 0.1261 | 0.0000 | 2.53 |
| 11 | 1.03 | 0.0158 | 0.0500 | 0.1006 | 0.0000 | 3.18 |
| 12 | 1.10 | 0.0243 | 0.0753 | 0.1510 | 0.0000 | 2.11 |
| 13 | 1.14 | 0.0124 | 0.0383 | 0.0768 | 0.0000 | 4.15 |
| 14 | 1.18 | 0.0210 | 0.0657 | 0.1319 | 0.0000 | 2.42 |
| 15 | 1.20 | 0.0192 | 0.0601 | 0.1206 | 0.0000 | 2.65 |
| 16 | 1.29 | 0.0148 | 0.0456 | 0.0914 | 0.0000 | 3.49 |
| 17 | 1.32 | 0.0242 | 0.0741 | 0.1485 | 0.0000 | 2.15 |
| 18 | 1.33 | 0.0095 | 0.0305 | 0.0614 | 0.0000 | 5.22 |
| 19 | 1.33 | 0.0244 | 0.0752 | 0.1507 | 0.0000 | 2.12 |
| 20 | 1.41 | 0.0105 | 0.0333 | 0.0669 | 0.0000 | 4.78 |
| 21 | 1.47 | 0.0417 | 0.1265 | 0.2533 | 0.0000 | 1.26 |
| 22 | 1.50 | 0.0275 | 0.0851 | 0.1708 | 0.0000 | 1.87 |
| 23 | 1.54 | 0.0307 | 0.0935 | 0.1874 | 0.0000 | 1.70 |
| 24 | 1.57 | 0.0387 | 0.1171 | 0.2344 | 0.0000 | 1.36 |
| 25 | 1.63 | 0.0198 | 0.0601 | 0.1203 | 0.0000 | 2.65 |
| 26 | 1.66 | 0.0126 | 0.0399 | 0.0801 | 0.0000 | 3.99 |
| 27 | 1.72 | 0.0217 | 0.0676 | 0.1358 | 0.0000 | 2.35 |
| 28 | 1.73 | 0.0158 | 0.0486 | 0.0975 | 0.0000 | 3.27 |
| 29 | 1.79 | 0.0783 | 0.2339 | 0.4676 | 0.0000 | 0.680 |
| 30 | 1.81 | 0.0147 | 0.0452 | 0.0906 | 0.0000 | 3.52 |
| 31 | 1.82 | 0.0304 | 0.0915 | 0.1831 | 0.0000 | 1.74 |
| 32 | 1.92 | 0.0162 | 0.0497 | 0.0995 | 0.0000 | 3.20 |
| 33 | 1.94 | 0.0401 | 0.1213 | 0.2427 | 0.0000 | 1.31 |
| 34 | 2.11 | 0.0189 | 0.0579 | 0.1161 | 0.0000 | 2.75 |
| 35 | 2.12 | 0.0202 | 0.0614 | 0.1230 | 0.0000 | 2.59 |
| 36 | 2.17 | 0.0303 | 0.0910 | 0.1820 | 0.0000 | 1.75 |
| 37 | 2.18 | 0.0107 | 0.0332 | 0.0667 | 0.0001 | 4.78 |
| 38 | 2.18 | 0.0617 | 0.1836 | 0.3668 | 0.0000 | 0.867 |
| 39 | 2.22 | 0.0358 | 0.1074 | 0.2147 | 0.0000 | 1.48 |
| 40 | 2.27 | 0.0121 | 0.0378 | 0.0759 | 0.0001 | 4.20 |
| 41 | 2.29 | 0.0371 | 0.1106 | 0.2212 | 0.0001 | 1.44 |
| 42 | 2.32 | 0.0277 | 0.0825 | 0.1649 | 0.0000 | 1.93 |
| 43 | 2.37 | 0.0266 | 0.0803 | 0.1606 | 0.0001 | 1.98 |
| 44 | 2.48 | 0.0383 | 0.1155 | 0.2311 | 0.0000 | 1.38 |
| 45 | 2.50 | 0.0185 | 0.0570 | 0.1143 | 0.0001 | 2.79 |
| 46 | 2.56 | 0.0210 | 0.0631 | 0.1262 | 0.0001 | 2.52 |
| 47 | 2.64 | 0.0170 | 0.0513 | 0.1026 | 0.0000 | 3.10 |
| 48 | 2.66 | 0.0163 | 0.0493 | 0.0988 | 0.0001 | 3.22 |
| 49 | 2.66 | 0.0474 | 0.1399 | 0.2794 | 0.0000 | 1.14 |
| 50 | 2.69 | 0.0258 | 0.0761 | 0.1520 | 0.0001 | 2.09 |
| 51 | 2.70 | 0.0263 | 0.0787 | 0.1575 | 0.0002 | 2.02 |
| 52 | 2.91 | 0.0197 | 0.0590 | 0.1179 | 0.0002 | 2.69 |
| 53 | 2.93 | 0.0299 | 0.0875 | 0.1747 | 0.0000 | 1.82 |
| 54 | 2.95 | 0.0186 | 0.0548 | 0.1094 | 0.0000 | 2.90 |
| 55 | 2.98 | 0.0253 | 0.0742 | 0.1481 | 0.0001 | 2.14 |
| 56 | 3.08 | 0.0203 | 0.0604 | 0.1208 | 0.0005 | 2.61 |
| 57 | 3.16 | 0.0288 | 0.0839 | 0.1674 | 0.0004 | 1.89 |
| 58 | 3.17 | 0.0244 | 0.0710 | 0.1417 | 0.0002 | 2.23 |
| 59 | 3.22 | 0.0193 | 0.0567 | 0.1132 | 0.0003 | 2.79 |
| 60 | 3.26 | 0.0499 | 0.1456 | 0.2903 | 0.0005 | 1.09 |
| 61 | 3.34 | 0.0221 | 0.0656 | 0.1310 | 0.0021 | 2.35 |
| 62 | 3.45 | 0.0237 | 0.0686 | 0.1368 | 0.0004 | 2.31 |
| 63 | 3.47 | 0.0364 | 0.1056 | 0.2105 | 0.0008 | 1.50 |
| 64 | 3.58 | 0.0306 | 0.0880 | 0.1753 | 0.0010 | 1.79 |
| 65 | 3.58 | 0.0269 | 0.0773 | 0.1540 | 0.0008 | 2.04 |
| 66 | 3.73 | 0.0307 | 0.0880 | 0.1751 | 0.0012 | 1.79 |
| 67 | 3.91 | 0.0351 | 0.0998 | 0.1986 | 0.0007 | 1.58 |
| 68 | 3.96 | 0.0345 | 0.0985 | 0.1962 | 0.0014 | 1.59 |
| 69 | 4.13 | 0.0175 | 0.0495 | 0.0985 | 0.0011 | 3.15 |
| 70 | 4.13 | 0.0161 | 0.0455 | 0.0904 | 0.0032 | 3.27 |
| 71 | 4.26 | 0.0231 | 0.0652 | 0.1296 | 0.0041 | 2.30 |
| 72 | 4.26 | 0.0145 | 0.0408 | 0.0811 | 0.0066 | 3.35 |

Over the whole mesh at 300 K, with the branches numbered by frequency and the means weighted by heat capacity:

| Branch | Mean THz | Heat capacity (kJ/(m³ K)) | Mean speed (km/s) | Mean width (THz) | Particle conductivity (mW/(m K)) |
| --- | --- | --- | --- | --- | --- |
| 1 | 0.54 | 18.4 | 0.849 | 0.0736 | 42.6 |
| 2 | 0.71 | 19.0 | 0.588 | 0.0414 | 35.2 |
| 3 | 0.76 | 19.0 | 0.445 | 0.0512 | 9.3 |
| 4 | 0.83 | 19.1 | 0.472 | 0.0492 | 11.7 |
| 5 | 0.88 | 19.1 | 0.492 | 0.0559 | 12.2 |
| 6 | 0.94 | 19.1 | 0.393 | 0.0554 | 4.8 |
| 7 | 0.99 | 19.1 | 0.409 | 0.0579 | 4.6 |
| 8 | 1.03 | 19.1 | 0.438 | 0.0608 | 5.1 |
| 9 | 1.08 | 19.0 | 0.381 | 0.0667 | 4.3 |
| 10 | 1.13 | 19.0 | 0.372 | 0.0627 | 3.6 |
| 11 | 1.17 | 19.0 | 0.366 | 0.0633 | 3.1 |
| 12 | 1.22 | 19.0 | 0.347 | 0.0552 | 3.0 |
| 13 | 1.26 | 19.0 | 0.374 | 0.0525 | 3.9 |
| 14 | 1.30 | 19.0 | 0.317 | 0.0622 | 2.4 |
| 15 | 1.33 | 19.0 | 0.330 | 0.0665 | 2.6 |
| 16 | 1.37 | 19.0 | 0.320 | 0.0625 | 2.4 |
| 17 | 1.41 | 19.0 | 0.333 | 0.0602 | 2.7 |
| 18 | 1.44 | 19.0 | 0.332 | 0.0654 | 2.2 |
| 19 | 1.47 | 19.0 | 0.276 | 0.0675 | 1.6 |
| 20 | 1.51 | 19.0 | 0.308 | 0.0601 | 2.2 |
| 21 | 1.54 | 19.0 | 0.311 | 0.0640 | 2.1 |
| 22 | 1.57 | 19.0 | 0.257 | 0.0698 | 1.3 |
| 23 | 1.60 | 19.0 | 0.309 | 0.0734 | 1.7 |
| 24 | 1.65 | 19.0 | 0.273 | 0.0812 | 1.3 |
| 25 | 1.68 | 19.0 | 0.297 | 0.0943 | 1.5 |
| 26 | 1.71 | 19.0 | 0.275 | 0.0808 | 1.3 |
| 27 | 1.75 | 19.0 | 0.259 | 0.0916 | 1.2 |
| 28 | 1.80 | 19.0 | 0.267 | 0.1021 | 1.4 |
| 29 | 1.85 | 19.0 | 0.249 | 0.1049 | 0.9 |
| 30 | 1.88 | 19.0 | 0.227 | 0.1055 | 0.8 |
| 31 | 1.91 | 18.9 | 0.298 | 0.0910 | 1.5 |
| 32 | 1.96 | 18.9 | 0.298 | 0.0830 | 1.5 |
| 33 | 2.00 | 18.9 | 0.327 | 0.0690 | 2.2 |
| 34 | 2.05 | 18.9 | 0.369 | 0.0696 | 2.7 |
| 35 | 2.10 | 18.9 | 0.325 | 0.0731 | 2.1 |
| 36 | 2.14 | 18.9 | 0.283 | 0.0845 | 1.4 |
| 37 | 2.17 | 18.9 | 0.232 | 0.0912 | 0.9 |
| 38 | 2.21 | 18.9 | 0.276 | 0.0855 | 1.4 |
| 39 | 2.24 | 18.9 | 0.314 | 0.0971 | 1.5 |
| 40 | 2.28 | 18.9 | 0.260 | 0.0918 | 1.0 |
| 41 | 2.31 | 18.9 | 0.279 | 0.0832 | 1.3 |
| 42 | 2.35 | 18.9 | 0.230 | 0.0836 | 0.9 |
| 43 | 2.39 | 18.9 | 0.331 | 0.0835 | 1.8 |
| 44 | 2.44 | 18.9 | 0.277 | 0.0838 | 1.2 |
| 45 | 2.48 | 18.8 | 0.310 | 0.0801 | 1.7 |
| 46 | 2.52 | 18.8 | 0.269 | 0.0772 | 1.7 |
| 47 | 2.57 | 18.8 | 0.321 | 0.0625 | 2.4 |
| 48 | 2.62 | 18.8 | 0.343 | 0.0627 | 2.4 |
| 49 | 2.68 | 18.8 | 0.242 | 0.0661 | 1.2 |
| 50 | 2.72 | 18.8 | 0.251 | 0.0623 | 1.4 |
| 51 | 2.77 | 18.8 | 0.271 | 0.0589 | 1.7 |
| 52 | 2.82 | 18.8 | 0.241 | 0.0582 | 1.2 |
| 53 | 2.89 | 18.8 | 0.324 | 0.0649 | 2.1 |
| 54 | 2.95 | 18.7 | 0.318 | 0.0646 | 1.9 |
| 55 | 3.01 | 18.7 | 0.328 | 0.0628 | 2.1 |
| 56 | 3.05 | 18.7 | 0.294 | 0.0661 | 1.7 |
| 57 | 3.13 | 18.7 | 0.300 | 0.0811 | 1.4 |
| 58 | 3.17 | 18.7 | 0.266 | 0.0793 | 1.2 |
| 59 | 3.24 | 18.7 | 0.302 | 0.0749 | 1.6 |
| 60 | 3.30 | 18.7 | 0.284 | 0.0821 | 1.4 |
| 61 | 3.39 | 18.6 | 0.257 | 0.0827 | 1.2 |
| 62 | 3.46 | 18.6 | 0.238 | 0.0890 | 0.9 |
| 63 | 3.53 | 18.6 | 0.256 | 0.0850 | 1.0 |
| 64 | 3.60 | 18.6 | 0.245 | 0.0933 | 0.8 |
| 65 | 3.68 | 18.6 | 0.232 | 0.0854 | 0.7 |
| 66 | 3.76 | 18.5 | 0.225 | 0.0840 | 0.8 |
| 67 | 3.84 | 18.5 | 0.195 | 0.0862 | 0.6 |
| 68 | 3.91 | 18.5 | 0.162 | 0.0985 | 0.3 |
| 69 | 4.18 | 18.4 | 0.128 | 0.0671 | 0.4 |
| 70 | 4.20 | 18.4 | 0.112 | 0.0726 | 0.4 |
| 71 | 4.28 | 18.4 | 0.152 | 0.0639 | 0.5 |
| 72 | 4.30 | 18.4 | 0.120 | 0.0608 | 0.4 |

The heat capacity comes to 1.36 MJ/(m³ K), and the last column to 0.229 W/(m K). The mean mode moves at 0.31 km/s and has a width of 0.074 THz, against a mean spacing between branches of 4.37/72 = 0.061 THz. Weighted by the particle conductivity, the median speed is 0.75 km/s, the median lifetime 3.8 ps and the median mean free path 2.4 nm.

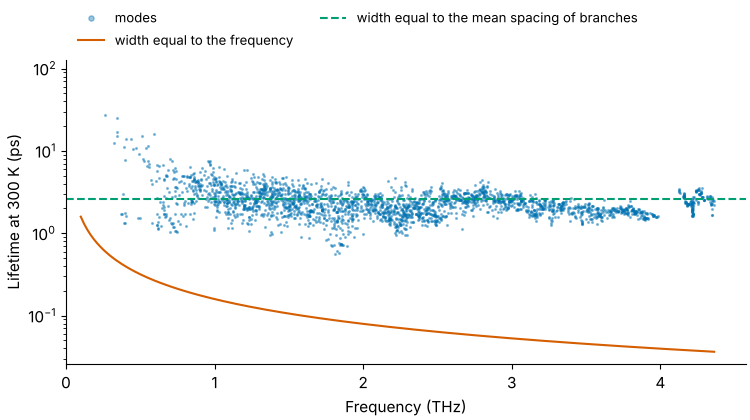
The lifetimes at 300 K of 2,500 modes of ordering F1-1, picked at random from the mesh's distinct wave vectors. Modes below the dashed line overlap their neighbours, as do some above it where branches crowd. Below the solid line a mode would hardly oscillate, and none of those drawn lies there.

### The conductivity

Conductivities are in W/(m K). x, y and z are the Cartesian axes in which the conventional cell's unit vectors are a = (−1.000, 0.000, 0.003), b = (0.000, 1.000, 0.000), c = (0.121, 0.000, −0.993).

| T (K) | xx | yy | zz | yz | xz | xy | Mean as particles | Mean between branches | Mean in total | Width ÷ frequency, capped at 100%, mean by heat capacity |
| --- | --- | --- | --- | --- | --- | --- | --- | --- | --- | --- |
| 50 | 0.999 | 2.257 | 1.066 | 0.000 | 0.019 | 0.000 | 1.351 | 0.089 | 1.440 | 0.7% |
| 100 | 0.619 | 1.266 | 0.589 | 0.000 | 0.009 | 0.000 | 0.680 | 0.144 | 0.825 | 1.3% |
| 150 | 0.493 | 0.939 | 0.442 | 0.000 | 0.007 | 0.000 | 0.456 | 0.168 | 0.625 | 2.0% |
| 200 | 0.430 | 0.773 | 0.371 | 0.000 | 0.006 | 0.000 | 0.343 | 0.182 | 0.525 | 2.6% |
| 300 | 0.367 | 0.605 | 0.302 | 0.000 | 0.005 | 0.000 | 0.229 | 0.195 | 0.425 | 3.9% |
| 400 | 0.335 | 0.518 | 0.268 | 0.000 | 0.004 | 0.000 | 0.172 | 0.201 | 0.374 | 5.2% |
| 500 | 0.314 | 0.464 | 0.248 | 0.000 | 0.004 | 0.000 | 0.138 | 0.204 | 0.342 | 6.5% |
| 600 | 0.299 | 0.427 | 0.235 | 0.000 | 0.003 | 0.000 | 0.115 | 0.205 | 0.320 | 7.8% |
| 750 | 0.283 | 0.387 | 0.221 | 0.000 | 0.003 | 0.000 | 0.092 | 0.205 | 0.297 | 9.8% |
| 900 | 0.271 | 0.358 | 0.211 | 0.000 | 0.002 | 0.000 | 0.077 | 0.203 | 0.280 | 11.8% |

At 300 K the principal values are 0.302, 0.367 and 0.605, and the terms between branches give 46% of the mean. From 300 to 600 K the mean goes as T to the power −0.41, where particles with a classical heat capacity would give −1. The value at 50 K hangs on few modes, and is the least sure.

With the heat capacity C, the mean conductivity gives the diffusivity κ/C, which sets how fast a change of temperature spreads, and the effusivity √(κC), which sets how much heat a surface takes up.

| T (K) | κ (W/(m K)) | C (MJ/(m³ K)) | Diffusivity (mm²/s) | Effusivity (W √s/(m² K)) |
| --- | --- | --- | --- | --- |
| 100 | 0.825 | 1.23 | 0.670 | 1010 |
| 300 | 0.425 | 1.36 | 0.313 | 760 |
| 600 | 0.320 | 1.37 | 0.234 | 660 |

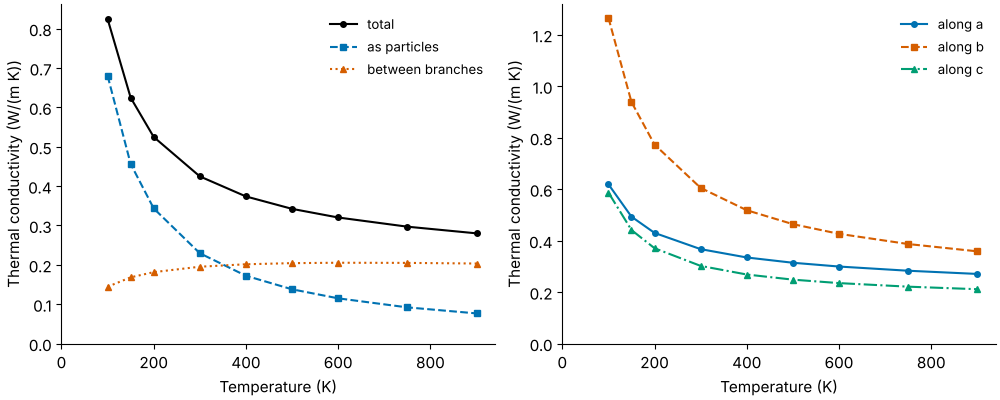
The lattice's thermal conductivity of ordering F1-1, from the first run (on a mesh, with Lorentzian lines), as the mean over directions with its two parts (left), and in total along the conventional cell's axes (right).

### Which phonons carry it

| Frequency (THz) | Particle conductivity at 300 K (mW/(m K)) |
| --- | --- |
| 0.00 to 0.22 | 3.4 |
| 0.22 to 0.44 | 48.9 |
| 0.44 to 0.65 | 32.8 |
| 0.65 to 0.87 | 27.4 |
| 0.87 to 1.09 | 18.5 |
| 1.09 to 1.31 | 14.9 |
| 1.31 to 1.53 | 14.2 |
| 1.53 to 1.75 | 9.1 |
| 1.75 to 1.96 | 6.8 |
| 1.96 to 2.18 | 9.2 |
| 2.18 to 2.40 | 7.5 |
| 2.40 to 2.62 | 8.6 |
| 2.62 to 2.84 | 6.6 |
| 2.84 to 3.06 | 7.3 |
| 3.06 to 3.27 | 5.3 |
| 3.27 to 3.49 | 3.2 |
| 3.49 to 3.71 | 2.5 |
| 3.71 to 3.93 | 1.7 |
| 3.93 to 4.15 | 0.1 |
| 4.15 to 4.36 | 1.7 |

| Mean free path up to (nm) | Share of the particle conductivity |
| --- | --- |
| 0.24 | 0.4% |
| 0.48 | 3.8% |
| 0.96 | 19.0% |
| 1.9 | 43.3% |
| 3.9 | 58.0% |
| 7.7 | 66.5% |
| 15 | 75.5% |
| 31 | 86.9% |
| 62 | 97.7% |

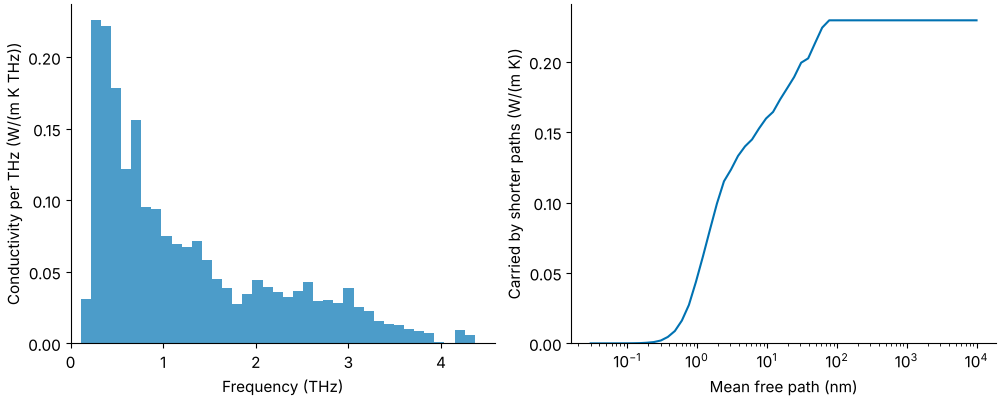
Which phonons of ordering F1-1 carry the particle part of the conductivity at 300 K, by frequency (left) and accumulated over mean free path (right). Half of it comes from under 0.9 THz, and half from paths shorter than 2.4 nm.

Walls a distance L apart add a rate of about v/L to each mode. This is the mean conductivity with them, taking the terms between branches as unchanged, beside that of an isotopically pure crystal.

| T (K) | Large crystal | L = 10 nm | L = 30 nm | L = 100 nm | L = 1,000 nm | No isotopes |
| --- | --- | --- | --- | --- | --- | --- |
| 100 | 0.825 | 0.465 | 0.583 | 0.692 | 0.802 | 0.827 |
| 300 | 0.425 | 0.348 | 0.380 | 0.405 | 0.422 | 0.425 |
| 600 | 0.320 | 0.293 | 0.306 | 0.315 | 0.320 | 0.320 |

### Convergence

At 300 K, as means over directions in W/(m K):

| Run | Wave vectors | Range of the constants (Å) | As particles | Between branches | Total |
| --- | --- | --- | --- | --- | --- |
| Main | 260 | 6.59 | 0.229 | 0.195 | 0.425 |
| Coarser mesh | 110 | 6.59 | 0.166 | 0.199 | 0.365 |
| Coarser mesh and shorter range | 110 | 5.40 | 0.221 | 0.195 | 0.416 |

The bar below also uses the test against r²SCAN+rVV10 that was made for the thermal expansion, in which the potential's harmonic forces were 0.97 times DFT's, and its anharmonic ones 0.92 times.

The runs' differences give an error bar on the mean at 300 K. Where the finer mesh gives more, what a mesh misses is taken to go as its spacing. The particle part goes as the harmonic constants to the power 3.5, over the square of the cubic ones, and the coherence roughly as the root of the harmonic ones. Scaling each set to match DFT's forces gives the last two rows.

| Source | Arithmetic | Change (W/(m K)) |
| --- | --- | --- |
| Mesh, carried on to an endless one | (0.425 − 0.365)/(∛(260/110) − 1) | 0.181 |
| Range of the constants | 0.416 − 0.365 | 0.051 |
| The potential against DFT, in the particle part | 0.229 × (0.92²/0.97^3.5 − 1) | −0.013 |
| The potential against DFT, in the coherence | 0.195 × (1/√0.97 − 1) | 0.003 |

The root of the sum of their squares is 0.189 W/(m K).

A finite mesh misses the longest sound waves, and relaxation times treat collisions that keep the crystal momentum as if they resisted the flow. Both tend to make the value too low, and leaving out four-phonon scattering and defects makes it too high.

## Ordering F1-9

The structure (48 atoms in the primitive cell) is at rest in the potential, and its harmonic constants come from a supercell of 1440 atoms.

### How anharmonic it is

Six supercells were drawn at each temperature from the harmonic phonons' own distribution of displacements, with zero-point motion and without modes under 0.3 THz. The measure is the rms of the force that the harmonic constants miss, over the rms of the whole force. The test's supercell is smaller than the phonons', and has harmonic constants of its own. Perturbation theory is taken here to be rough where that passes 0.4.

| T (K) | All atoms | Sb | Er | Bi |
| --- | --- | --- | --- | --- |
| 100 | 0.165 | 0.136 | 0.135 | 0.183 |
| 300 | 0.318 | 0.242 | 0.243 | 0.357 |
| 600 | 0.407 | 0.323 | 0.330 | 0.450 |

### Third-order force constants

Each atom of the primitive cell was moved by ±0.03 Å along each axis, together with each atom within 6.59 Å of it, in a supercell of 144 atoms. That took 68,112 supercells. From the force F on a third atom, Φ = −[F(+,+) − F(+,−) − F(−,+) + F(−,−)]/(4h²), where h is the step. The constants were kept for the 35,604 ordered sets of three atoms, the first in the primitive cell, that all lie within that range of one another. They should not depend on the order of the three, and averaging over the orders changed them by 3.44%. They should also sum to zero over any one atom, since moving the whole crystal costs nothing. The cut-off breaks that rule slightly, and restoring it changed them by 3.20%.

### Widths

A mode decays into two others, or merges with one, at a rate given by the golden rule, and its width is that rate over 2π. The sum runs over a mesh of 90 wave vectors, of which 46 are distinct, with tetrahedra for the conservation of energy. Natural isotopes add a width that doesn't depend on temperature. Widths here are full widths in THz, and a lifetime is τ = 1/(2π × width). These are the optical modes at Γ. The rule fails for a mode that is wider than its frequency, and overstates the isotopes' width in a flat branch.

| Mode | THz | Width at 100 K | 300 K | 600 K | From isotopes | Lifetime at 300 K (ps) |
| --- | --- | --- | --- | --- | --- | --- |
| 4 | 0.41 | 0.0265 | 0.0822 | 0.1649 | 0.0000 | 1.94 |
| 5 | 0.72 | 0.0415 | 0.1305 | 0.2622 | 0.0000 | 1.22 |
| 6 | 0.72 | 0.0339 | 0.1051 | 0.2108 | 0.0000 | 1.51 |
| 7 | 0.73 | 0.0109 | 0.0340 | 0.0683 | 0.0000 | 4.68 |
| 8 | 0.82 | 0.0241 | 0.0747 | 0.1499 | 0.0000 | 2.13 |
| 9 | 0.85 | 0.0242 | 0.0750 | 0.1503 | 0.0000 | 2.12 |
| 10 | 0.89 | 0.0137 | 0.0427 | 0.0858 | 0.0000 | 3.72 |
| 11 | 0.90 | 0.0098 | 0.0308 | 0.0619 | 0.0000 | 5.16 |
| 12 | 0.97 | 0.0072 | 0.0225 | 0.0451 | 0.0000 | 7.08 |
| 13 | 0.99 | 0.0147 | 0.0459 | 0.0923 | 0.0000 | 3.46 |
| 14 | 1.03 | 0.0160 | 0.0507 | 0.1019 | 0.0000 | 3.14 |
| 15 | 1.04 | 0.0177 | 0.0548 | 0.1100 | 0.0000 | 2.90 |
| 16 | 1.10 | 0.0203 | 0.0630 | 0.1265 | 0.0000 | 2.53 |
| 17 | 1.11 | 0.0122 | 0.0381 | 0.0764 | 0.0000 | 4.18 |
| 18 | 1.11 | 0.0205 | 0.0637 | 0.1278 | 0.0000 | 2.50 |
| 19 | 1.12 | 0.0270 | 0.0831 | 0.1666 | 0.0000 | 1.92 |
| 20 | 1.15 | 0.0379 | 0.1161 | 0.2326 | 0.0000 | 1.37 |
| 21 | 1.17 | 0.0184 | 0.0574 | 0.1152 | 0.0000 | 2.77 |
| 22 | 1.19 | 0.0218 | 0.0680 | 0.1365 | 0.0000 | 2.34 |
| 23 | 1.22 | 0.0160 | 0.0500 | 0.1005 | 0.0000 | 3.18 |
| 24 | 1.23 | 0.0193 | 0.0606 | 0.1216 | 0.0000 | 2.63 |
| 25 | 1.25 | 0.0218 | 0.0687 | 0.1381 | 0.0000 | 2.32 |
| 26 | 1.27 | 0.0206 | 0.0637 | 0.1278 | 0.0000 | 2.50 |
| 27 | 1.28 | 0.0170 | 0.0529 | 0.1062 | 0.0000 | 3.01 |
| 28 | 1.30 | 0.0125 | 0.0388 | 0.0779 | 0.0000 | 4.10 |
| 29 | 1.31 | 0.0256 | 0.0782 | 0.1568 | 0.0000 | 2.03 |
| 30 | 1.33 | 0.0292 | 0.0897 | 0.1799 | 0.0000 | 1.77 |
| 31 | 1.36 | 0.0096 | 0.0307 | 0.0618 | 0.0000 | 5.18 |
| 32 | 1.37 | 0.0171 | 0.0525 | 0.1052 | 0.0000 | 3.03 |
| 33 | 1.38 | 0.0140 | 0.0437 | 0.0878 | 0.0000 | 3.64 |
| 34 | 1.40 | 0.0118 | 0.0369 | 0.0741 | 0.0000 | 4.32 |
| 35 | 1.41 | 0.0190 | 0.0588 | 0.1180 | 0.0000 | 2.71 |
| 36 | 1.47 | 0.0363 | 0.1109 | 0.2222 | 0.0000 | 1.43 |
| 37 | 1.47 | 0.0419 | 0.1276 | 0.2556 | 0.0000 | 1.25 |
| 38 | 1.48 | 0.0199 | 0.0616 | 0.1236 | 0.0000 | 2.58 |
| 39 | 1.50 | 0.0254 | 0.0787 | 0.1579 | 0.0000 | 2.02 |
| 40 | 1.51 | 0.0191 | 0.0587 | 0.1176 | 0.0000 | 2.71 |
| 41 | 1.53 | 0.0316 | 0.0967 | 0.1937 | 0.0000 | 1.65 |
| 42 | 1.55 | 0.0272 | 0.0835 | 0.1674 | 0.0000 | 1.90 |
| 43 | 1.58 | 0.0306 | 0.0935 | 0.1874 | 0.0000 | 1.70 |
| 44 | 1.60 | 0.0113 | 0.0355 | 0.0713 | 0.0000 | 4.48 |
| 45 | 1.61 | 0.0172 | 0.0531 | 0.1064 | 0.0000 | 3.00 |
| 46 | 1.62 | 0.0185 | 0.0571 | 0.1144 | 0.0000 | 2.79 |
| 47 | 1.63 | 0.0178 | 0.0546 | 0.1095 | 0.0000 | 2.91 |
| 48 | 1.65 | 0.0160 | 0.0494 | 0.0990 | 0.0000 | 3.22 |
| 49 | 1.67 | 0.0137 | 0.0427 | 0.0858 | 0.0000 | 3.72 |
| 50 | 1.70 | 0.0217 | 0.0669 | 0.1341 | 0.0000 | 2.38 |
| 51 | 1.72 | 0.0232 | 0.0705 | 0.1413 | 0.0000 | 2.26 |
| 52 | 1.74 | 0.0170 | 0.0524 | 0.1051 | 0.0000 | 3.04 |
| 53 | 1.77 | 0.0384 | 0.1164 | 0.2330 | 0.0000 | 1.37 |
| 54 | 1.79 | 0.0530 | 0.1590 | 0.3181 | 0.0000 | 1.00 |
| 55 | 1.79 | 0.0398 | 0.1201 | 0.2403 | 0.0000 | 1.33 |
| 56 | 1.80 | 0.0588 | 0.1760 | 0.3519 | 0.0000 | 0.904 |
| 57 | 1.81 | 0.0186 | 0.0567 | 0.1136 | 0.0000 | 2.80 |
| 58 | 1.82 | 0.0298 | 0.0898 | 0.1797 | 0.0000 | 1.77 |
| 59 | 1.85 | 0.0388 | 0.1170 | 0.2341 | 0.0000 | 1.36 |
| 60 | 1.89 | 0.0234 | 0.0710 | 0.1422 | 0.0001 | 2.24 |
| 61 | 1.91 | 0.0332 | 0.1001 | 0.2004 | 0.0000 | 1.59 |
| 62 | 1.92 | 0.0367 | 0.1104 | 0.2209 | 0.0000 | 1.44 |
| 63 | 1.94 | 0.0425 | 0.1287 | 0.2575 | 0.0000 | 1.24 |
| 64 | 1.96 | 0.0384 | 0.1151 | 0.2303 | 0.0000 | 1.38 |
| 65 | 2.05 | 0.0279 | 0.0841 | 0.1683 | 0.0001 | 1.89 |
| 66 | 2.06 | 0.0244 | 0.0738 | 0.1477 | 0.0000 | 2.16 |
| 67 | 2.08 | 0.0243 | 0.0736 | 0.1473 | 0.0001 | 2.16 |
| 68 | 2.08 | 0.0292 | 0.0878 | 0.1756 | 0.0000 | 1.81 |
| 69 | 2.11 | 0.0222 | 0.0677 | 0.1356 | 0.0000 | 2.35 |
| 70 | 2.11 | 0.0239 | 0.0723 | 0.1448 | 0.0000 | 2.20 |
| 71 | 2.14 | 0.0238 | 0.0718 | 0.1438 | 0.0000 | 2.22 |
| 72 | 2.18 | 0.0124 | 0.0388 | 0.0778 | 0.0001 | 4.10 |
| 73 | 2.19 | 0.0410 | 0.1225 | 0.2450 | 0.0000 | 1.30 |
| 74 | 2.20 | 0.0444 | 0.1327 | 0.2654 | 0.0000 | 1.20 |
| 75 | 2.23 | 0.0284 | 0.0854 | 0.1709 | 0.0001 | 1.86 |
| 76 | 2.25 | 0.0517 | 0.1534 | 0.3065 | 0.0000 | 1.04 |
| 77 | 2.25 | 0.0161 | 0.0494 | 0.0990 | 0.0001 | 3.22 |
| 78 | 2.26 | 0.0284 | 0.0852 | 0.1704 | 0.0001 | 1.87 |
| 79 | 2.29 | 0.0356 | 0.1064 | 0.2128 | 0.0001 | 1.49 |
| 80 | 2.30 | 0.0372 | 0.1106 | 0.2210 | 0.0000 | 1.44 |
| 81 | 2.31 | 0.0264 | 0.0794 | 0.1588 | 0.0001 | 2.00 |
| 82 | 2.31 | 0.0293 | 0.0881 | 0.1764 | 0.0000 | 1.80 |
| 83 | 2.34 | 0.0236 | 0.0708 | 0.1417 | 0.0001 | 2.25 |
| 84 | 2.37 | 0.0267 | 0.0802 | 0.1604 | 0.0001 | 1.98 |
| 85 | 2.39 | 0.0195 | 0.0592 | 0.1185 | 0.0001 | 2.69 |
| 86 | 2.42 | 0.0256 | 0.0770 | 0.1541 | 0.0001 | 2.06 |
| 87 | 2.45 | 0.0181 | 0.0549 | 0.1099 | 0.0001 | 2.89 |
| 88 | 2.46 | 0.0212 | 0.0640 | 0.1281 | 0.0001 | 2.48 |
| 89 | 2.49 | 0.0222 | 0.0675 | 0.1351 | 0.0001 | 2.36 |
| 90 | 2.50 | 0.0273 | 0.0823 | 0.1646 | 0.0000 | 1.93 |
| 91 | 2.50 | 0.0263 | 0.0795 | 0.1592 | 0.0001 | 2.00 |
| 92 | 2.52 | 0.0336 | 0.1005 | 0.2009 | 0.0001 | 1.58 |
| 93 | 2.56 | 0.0251 | 0.0752 | 0.1505 | 0.0001 | 2.11 |
| 94 | 2.57 | 0.0197 | 0.0599 | 0.1199 | 0.0001 | 2.65 |
| 95 | 2.63 | 0.0166 | 0.0504 | 0.1008 | 0.0001 | 3.16 |
| 96 | 2.65 | 0.0254 | 0.0761 | 0.1523 | 0.0001 | 2.09 |
| 97 | 2.67 | 0.0440 | 0.1299 | 0.2594 | 0.0000 | 1.22 |
| 98 | 2.68 | 0.0169 | 0.0510 | 0.1020 | 0.0000 | 3.12 |
| 99 | 2.71 | 0.0250 | 0.0743 | 0.1486 | 0.0001 | 2.14 |
| 100 | 2.74 | 0.0203 | 0.0607 | 0.1213 | 0.0001 | 2.62 |
| 101 | 2.75 | 0.0212 | 0.0634 | 0.1269 | 0.0001 | 2.51 |
| 102 | 2.76 | 0.0217 | 0.0651 | 0.1301 | 0.0001 | 2.44 |
| 103 | 2.82 | 0.0198 | 0.0591 | 0.1181 | 0.0001 | 2.69 |
| 104 | 2.82 | 0.0234 | 0.0701 | 0.1402 | 0.0003 | 2.26 |
| 105 | 2.90 | 0.0209 | 0.0618 | 0.1234 | 0.0000 | 2.58 |
| 106 | 2.93 | 0.0244 | 0.0717 | 0.1431 | 0.0001 | 2.22 |
| 107 | 2.94 | 0.0178 | 0.0525 | 0.1048 | 0.0001 | 3.03 |
| 108 | 2.98 | 0.0259 | 0.0760 | 0.1517 | 0.0003 | 2.09 |
| 109 | 3.01 | 0.0218 | 0.0648 | 0.1295 | 0.0003 | 2.44 |
| 110 | 3.07 | 0.0208 | 0.0610 | 0.1218 | 0.0001 | 2.60 |
| 111 | 3.08 | 0.0244 | 0.0718 | 0.1433 | 0.0004 | 2.21 |
| 112 | 3.13 | 0.0222 | 0.0652 | 0.1302 | 0.0003 | 2.43 |
| 113 | 3.15 | 0.0285 | 0.0830 | 0.1655 | 0.0002 | 1.91 |
| 114 | 3.16 | 0.0256 | 0.0750 | 0.1495 | 0.0003 | 2.11 |
| 115 | 3.21 | 0.0341 | 0.0994 | 0.1983 | 0.0003 | 1.60 |
| 116 | 3.22 | 0.0244 | 0.0717 | 0.1431 | 0.0002 | 2.21 |
| 117 | 3.25 | 0.0335 | 0.0977 | 0.1948 | 0.0006 | 1.62 |
| 118 | 3.29 | 0.0235 | 0.0690 | 0.1378 | 0.0005 | 2.29 |
| 119 | 3.31 | 0.0261 | 0.0758 | 0.1511 | 0.0005 | 2.08 |
| 120 | 3.37 | 0.0258 | 0.0750 | 0.1495 | 0.0008 | 2.10 |
| 121 | 3.41 | 0.0300 | 0.0868 | 0.1730 | 0.0005 | 1.82 |
| 122 | 3.45 | 0.0299 | 0.0865 | 0.1725 | 0.0006 | 1.83 |
| 123 | 3.47 | 0.0280 | 0.0808 | 0.1610 | 0.0005 | 1.96 |
| 124 | 3.51 | 0.0282 | 0.0811 | 0.1615 | 0.0004 | 1.95 |
| 125 | 3.53 | 0.0303 | 0.0872 | 0.1737 | 0.0005 | 1.81 |
| 126 | 3.57 | 0.0236 | 0.0679 | 0.1353 | 0.0006 | 2.32 |
| 127 | 3.59 | 0.0283 | 0.0813 | 0.1619 | 0.0002 | 1.95 |
| 128 | 3.62 | 0.0250 | 0.0717 | 0.1427 | 0.0004 | 2.21 |
| 129 | 3.66 | 0.0262 | 0.0750 | 0.1494 | 0.0007 | 2.10 |
| 130 | 3.70 | 0.0265 | 0.0760 | 0.1513 | 0.0043 | 1.98 |
| 131 | 3.71 | 0.0315 | 0.0902 | 0.1796 | 0.0013 | 1.74 |
| 132 | 3.77 | 0.0345 | 0.0985 | 0.1960 | 0.0010 | 1.60 |
| 133 | 3.79 | 0.0257 | 0.0734 | 0.1461 | 0.0005 | 2.15 |
| 134 | 3.84 | 0.0261 | 0.0744 | 0.1480 | 0.0025 | 2.07 |
| 135 | 3.90 | 0.0339 | 0.0965 | 0.1921 | 0.0019 | 1.62 |
| 136 | 3.92 | 0.0343 | 0.0974 | 0.1938 | 0.0008 | 1.62 |
| 137 | 3.96 | 0.0332 | 0.0946 | 0.1883 | 0.0004 | 1.68 |
| 138 | 4.02 | 0.0265 | 0.0752 | 0.1497 | 0.0038 | 2.01 |
| 139 | 4.09 | 0.0175 | 0.0494 | 0.0983 | 0.0047 | 2.94 |
| 140 | 4.17 | 0.0238 | 0.0674 | 0.1340 | 0.0018 | 2.30 |
| 141 | 4.22 | 0.0203 | 0.0573 | 0.1139 | 0.0092 | 2.39 |
| 142 | 4.25 | 0.0222 | 0.0628 | 0.1249 | 0.0009 | 2.50 |
| 143 | 4.27 | 0.0203 | 0.0574 | 0.1141 | 0.0008 | 2.73 |
| 144 | 4.33 | 0.0177 | 0.0498 | 0.0990 | 0.0169 | 2.38 |

Over the whole mesh at 300 K, with the branches numbered by frequency and the means weighted by heat capacity:

| Branch | Mean THz | Heat capacity (kJ/(m³ K)) | Mean speed (km/s) | Mean width (THz) | Particle conductivity (mW/(m K)) |
| --- | --- | --- | --- | --- | --- |
| 1 | 0.47 | 9.4 | 1.056 | 0.0674 | 35.5 |
| 2 | 0.55 | 9.4 | 0.832 | 0.0478 | 28.3 |
| 3 | 0.61 | 9.4 | 0.699 | 0.0660 | 9.3 |
| 4 | 0.67 | 9.5 | 0.795 | 0.0509 | 15.2 |
| 5 | 0.72 | 9.5 | 0.577 | 0.0672 | 3.6 |
| 6 | 0.76 | 9.5 | 0.510 | 0.0680 | 2.9 |
| 7 | 0.81 | 9.5 | 0.552 | 0.0547 | 6.7 |
| 8 | 0.85 | 9.5 | 0.434 | 0.0616 | 2.6 |
| 9 | 0.87 | 9.5 | 0.315 | 0.0577 | 1.4 |
| 10 | 0.90 | 9.5 | 0.290 | 0.0555 | 1.3 |
| 11 | 0.93 | 9.5 | 0.381 | 0.0562 | 1.9 |
| 12 | 0.97 | 9.5 | 0.440 | 0.0488 | 2.8 |
| 13 | 1.00 | 9.5 | 0.263 | 0.0470 | 1.0 |
| 14 | 1.02 | 9.5 | 0.326 | 0.0640 | 1.3 |
| 15 | 1.04 | 9.5 | 0.308 | 0.0698 | 1.4 |
| 16 | 1.07 | 9.5 | 0.256 | 0.0601 | 0.8 |
| 17 | 1.09 | 9.5 | 0.260 | 0.0593 | 0.9 |
| 18 | 1.11 | 9.5 | 0.280 | 0.0600 | 0.9 |
| 19 | 1.13 | 9.5 | 0.216 | 0.0640 | 0.5 |
| 20 | 1.15 | 9.5 | 0.331 | 0.0607 | 1.1 |
| 21 | 1.17 | 9.5 | 0.248 | 0.0660 | 0.7 |
| 22 | 1.19 | 9.5 | 0.284 | 0.0665 | 0.9 |
| 23 | 1.22 | 9.5 | 0.280 | 0.0655 | 0.9 |
| 24 | 1.23 | 9.5 | 0.287 | 0.0653 | 1.1 |
| 25 | 1.25 | 9.5 | 0.228 | 0.0709 | 0.6 |
| 26 | 1.27 | 9.5 | 0.240 | 0.0624 | 0.7 |
| 27 | 1.29 | 9.5 | 0.276 | 0.0647 | 0.9 |
| 28 | 1.31 | 9.5 | 0.279 | 0.0644 | 0.9 |
| 29 | 1.33 | 9.5 | 0.311 | 0.0616 | 1.1 |
| 30 | 1.35 | 9.5 | 0.325 | 0.0599 | 1.3 |
| 31 | 1.37 | 9.5 | 0.262 | 0.0652 | 0.7 |
| 32 | 1.39 | 9.5 | 0.209 | 0.0734 | 0.4 |
| 33 | 1.40 | 9.5 | 0.225 | 0.0630 | 0.6 |
| 34 | 1.42 | 9.5 | 0.234 | 0.0603 | 0.6 |
| 35 | 1.44 | 9.5 | 0.243 | 0.0645 | 0.6 |
| 36 | 1.46 | 9.5 | 0.232 | 0.0717 | 0.5 |
| 37 | 1.47 | 9.5 | 0.222 | 0.0742 | 0.5 |
| 38 | 1.49 | 9.5 | 0.204 | 0.0705 | 0.4 |
| 39 | 1.50 | 9.5 | 0.214 | 0.0703 | 0.5 |
| 40 | 1.52 | 9.5 | 0.201 | 0.0729 | 0.4 |
| 41 | 1.54 | 9.5 | 0.186 | 0.0737 | 0.3 |
| 42 | 1.55 | 9.5 | 0.166 | 0.0686 | 0.3 |
| 43 | 1.57 | 9.5 | 0.183 | 0.0717 | 0.3 |
| 44 | 1.58 | 9.5 | 0.208 | 0.0771 | 0.4 |
| 45 | 1.60 | 9.5 | 0.172 | 0.0795 | 0.3 |
| 46 | 1.62 | 9.5 | 0.177 | 0.0805 | 0.2 |
| 47 | 1.64 | 9.5 | 0.234 | 0.0746 | 0.5 |
| 48 | 1.65 | 9.5 | 0.202 | 0.0732 | 0.4 |
| 49 | 1.67 | 9.5 | 0.194 | 0.0798 | 0.3 |
| 50 | 1.69 | 9.5 | 0.192 | 0.0779 | 0.3 |
| 51 | 1.71 | 9.5 | 0.204 | 0.0809 | 0.4 |
| 52 | 1.73 | 9.5 | 0.195 | 0.0907 | 0.3 |
| 53 | 1.75 | 9.5 | 0.205 | 0.0891 | 0.3 |
| 54 | 1.77 | 9.5 | 0.239 | 0.0883 | 0.4 |
| 55 | 1.79 | 9.5 | 0.197 | 0.0880 | 0.3 |
| 56 | 1.81 | 9.5 | 0.188 | 0.1160 | 0.2 |
| 57 | 1.83 | 9.5 | 0.161 | 0.1158 | 0.2 |
| 58 | 1.85 | 9.5 | 0.163 | 0.1230 | 0.1 |
| 59 | 1.87 | 9.5 | 0.184 | 0.1087 | 0.2 |
| 60 | 1.89 | 9.5 | 0.199 | 0.1029 | 0.3 |
| 61 | 1.91 | 9.5 | 0.172 | 0.1073 | 0.2 |
| 62 | 1.92 | 9.5 | 0.159 | 0.1059 | 0.2 |
| 63 | 1.94 | 9.5 | 0.178 | 0.0948 | 0.2 |
| 64 | 1.96 | 9.5 | 0.181 | 0.0836 | 0.3 |
| 65 | 1.98 | 9.5 | 0.239 | 0.0759 | 0.5 |
| 66 | 2.01 | 9.5 | 0.198 | 0.0717 | 0.4 |
| 67 | 2.03 | 9.5 | 0.183 | 0.0773 | 0.3 |
| 68 | 2.05 | 9.5 | 0.188 | 0.0783 | 0.3 |
| 69 | 2.08 | 9.5 | 0.208 | 0.0756 | 0.4 |
| 70 | 2.10 | 9.5 | 0.221 | 0.0725 | 0.4 |
| 71 | 2.13 | 9.5 | 0.181 | 0.0816 | 0.3 |
| 72 | 2.15 | 9.5 | 0.192 | 0.0869 | 0.3 |
| 73 | 2.17 | 9.5 | 0.158 | 0.0987 | 0.2 |
| 74 | 2.18 | 9.5 | 0.198 | 0.1017 | 0.3 |
| 75 | 2.20 | 9.5 | 0.155 | 0.0999 | 0.1 |
| 76 | 2.22 | 9.5 | 0.180 | 0.1037 | 0.2 |
| 77 | 2.24 | 9.4 | 0.187 | 0.0944 | 0.2 |
| 78 | 2.26 | 9.4 | 0.212 | 0.0967 | 0.3 |
| 79 | 2.28 | 9.4 | 0.179 | 0.0961 | 0.3 |
| 80 | 2.29 | 9.4 | 0.188 | 0.0953 | 0.3 |
| 81 | 2.31 | 9.4 | 0.177 | 0.0934 | 0.2 |
| 82 | 2.33 | 9.4 | 0.147 | 0.0920 | 0.1 |
| 83 | 2.35 | 9.4 | 0.156 | 0.0926 | 0.2 |
| 84 | 2.36 | 9.4 | 0.153 | 0.0923 | 0.2 |
| 85 | 2.38 | 9.4 | 0.183 | 0.0879 | 0.2 |
| 86 | 2.40 | 9.4 | 0.182 | 0.0838 | 0.3 |
| 87 | 2.42 | 9.4 | 0.180 | 0.0786 | 0.3 |
| 88 | 2.45 | 9.4 | 0.181 | 0.0814 | 0.2 |
| 89 | 2.47 | 9.4 | 0.176 | 0.0856 | 0.2 |
| 90 | 2.49 | 9.4 | 0.201 | 0.0840 | 0.3 |
| 91 | 2.51 | 9.4 | 0.164 | 0.0792 | 0.2 |
| 92 | 2.53 | 9.4 | 0.180 | 0.0766 | 0.3 |
| 93 | 2.55 | 9.4 | 0.224 | 0.0660 | 0.5 |
| 94 | 2.58 | 9.4 | 0.276 | 0.0663 | 0.8 |
| 95 | 2.60 | 9.4 | 0.287 | 0.0656 | 0.8 |
| 96 | 2.63 | 9.4 | 0.279 | 0.0658 | 0.9 |
| 97 | 2.67 | 9.4 | 0.235 | 0.0705 | 0.5 |
| 98 | 2.69 | 9.4 | 0.176 | 0.0648 | 0.3 |
| 99 | 2.72 | 9.4 | 0.171 | 0.0635 | 0.3 |
| 100 | 2.75 | 9.4 | 0.198 | 0.0631 | 0.4 |
| 101 | 2.77 | 9.4 | 0.174 | 0.0632 | 0.3 |
| 102 | 2.80 | 9.4 | 0.182 | 0.0618 | 0.3 |
| 103 | 2.82 | 9.4 | 0.159 | 0.0660 | 0.3 |
| 104 | 2.85 | 9.4 | 0.179 | 0.0612 | 0.3 |
| 105 | 2.88 | 9.4 | 0.181 | 0.0654 | 0.3 |
| 106 | 2.91 | 9.4 | 0.196 | 0.0646 | 0.3 |
| 107 | 2.94 | 9.4 | 0.212 | 0.0644 | 0.4 |
| 108 | 2.97 | 9.4 | 0.210 | 0.0676 | 0.4 |
| 109 | 3.00 | 9.4 | 0.194 | 0.0685 | 0.3 |
| 110 | 3.04 | 9.4 | 0.152 | 0.0684 | 0.2 |
| 111 | 3.07 | 9.4 | 0.209 | 0.0752 | 0.4 |
| 112 | 3.10 | 9.4 | 0.216 | 0.0776 | 0.4 |
| 113 | 3.13 | 9.4 | 0.164 | 0.0788 | 0.2 |
| 114 | 3.15 | 9.4 | 0.163 | 0.0800 | 0.2 |
| 115 | 3.18 | 9.3 | 0.164 | 0.0833 | 0.2 |
| 116 | 3.22 | 9.3 | 0.157 | 0.0753 | 0.2 |
| 117 | 3.25 | 9.3 | 0.194 | 0.0757 | 0.3 |
| 118 | 3.28 | 9.3 | 0.198 | 0.0752 | 0.3 |
| 119 | 3.31 | 9.3 | 0.156 | 0.0737 | 0.2 |
| 120 | 3.36 | 9.3 | 0.180 | 0.0798 | 0.2 |
| 121 | 3.39 | 9.3 | 0.152 | 0.0817 | 0.2 |
| 122 | 3.42 | 9.3 | 0.161 | 0.0833 | 0.2 |
| 123 | 3.45 | 9.3 | 0.196 | 0.0798 | 0.3 |
| 124 | 3.49 | 9.3 | 0.199 | 0.0811 | 0.3 |
| 125 | 3.53 | 9.3 | 0.219 | 0.0806 | 0.4 |
| 126 | 3.57 | 9.3 | 0.142 | 0.0858 | 0.1 |
| 127 | 3.61 | 9.3 | 0.117 | 0.0779 | 0.1 |
| 128 | 3.64 | 9.3 | 0.117 | 0.0785 | 0.1 |
| 129 | 3.67 | 9.3 | 0.105 | 0.0798 | 0.1 |
| 130 | 3.70 | 9.3 | 0.104 | 0.0835 | 0.1 |
| 131 | 3.72 | 9.3 | 0.106 | 0.0875 | 0.1 |
| 132 | 3.76 | 9.3 | 0.161 | 0.0799 | 0.2 |
| 133 | 3.80 | 9.3 | 0.107 | 0.0822 | 0.1 |
| 134 | 3.83 | 9.3 | 0.135 | 0.0863 | 0.1 |
| 135 | 3.86 | 9.3 | 0.158 | 0.0892 | 0.2 |
| 136 | 3.90 | 9.2 | 0.104 | 0.0968 | 0.1 |
| 137 | 3.94 | 9.2 | 0.081 | 0.0905 | 0.0 |
| 138 | 4.03 | 9.2 | 0.103 | 0.0759 | 0.1 |
| 139 | 4.11 | 9.2 | 0.120 | 0.0671 | 0.1 |
| 140 | 4.17 | 9.2 | 0.094 | 0.0665 | 0.1 |
| 141 | 4.22 | 9.2 | 0.026 | 0.0759 | 0.0 |
| 142 | 4.24 | 9.2 | 0.038 | 0.0728 | 0.0 |
| 143 | 4.26 | 9.2 | 0.039 | 0.0855 | 0.0 |
| 144 | 4.33 | 9.2 | 0.046 | 0.0727 | 0.0 |

The heat capacity comes to 1.36 MJ/(m³ K), and the last column to 0.162 W/(m K). The mean mode moves at 0.22 km/s and has a width of 0.076 THz, against a mean spacing between branches of 4.34/144 = 0.030 THz. Weighted by the particle conductivity, the median speed is 1.02 km/s, the median lifetime 5.0 ps and the median mean free path 4.7 nm.

### The conductivity

Conductivities are in W/(m K). x, y and z are the Cartesian axes in which the conventional cell's unit vectors are a = (1.000, −0.001, −0.001), b = (−0.382, 0.924, −0.001), c = (−0.127, −0.123, 0.984).

| T (K) | xx | yy | zz | yz | xz | xy | Mean as particles | Mean between branches | Mean in total | Width ÷ frequency, capped at 100%, mean by heat capacity |
| --- | --- | --- | --- | --- | --- | --- | --- | --- | --- | --- |
| 50 | 1.755 | 0.860 | 0.906 | 0.014 | −0.042 | 0.002 | 1.018 | 0.155 | 1.173 | 0.7% |
| 100 | 1.039 | 0.503 | 0.564 | 0.002 | −0.016 | 0.000 | 0.489 | 0.213 | 0.702 | 1.4% |
| 150 | 0.805 | 0.393 | 0.461 | −0.001 | −0.010 | 0.000 | 0.324 | 0.229 | 0.553 | 2.1% |
| 200 | 0.684 | 0.339 | 0.409 | −0.003 | −0.008 | 0.000 | 0.243 | 0.235 | 0.477 | 2.7% |
| 300 | 0.555 | 0.285 | 0.355 | −0.004 | −0.005 | −0.001 | 0.162 | 0.237 | 0.398 | 4.1% |
| 400 | 0.485 | 0.258 | 0.327 | −0.004 | −0.004 | −0.001 | 0.121 | 0.235 | 0.357 | 5.5% |
| 500 | 0.440 | 0.241 | 0.308 | −0.004 | −0.003 | 0.000 | 0.097 | 0.233 | 0.330 | 6.8% |
| 600 | 0.408 | 0.229 | 0.295 | −0.004 | −0.003 | 0.000 | 0.081 | 0.230 | 0.311 | 8.2% |
| 750 | 0.373 | 0.217 | 0.279 | −0.005 | −0.002 | 0.000 | 0.065 | 0.225 | 0.290 | 10.2% |
| 900 | 0.347 | 0.207 | 0.267 | −0.005 | −0.002 | 0.000 | 0.054 | 0.220 | 0.274 | 12.2% |

At 300 K the principal values are 0.285, 0.355 and 0.555, and the terms between branches give 59% of the mean. From 300 to 600 K the mean goes as T to the power −0.36, where particles with a classical heat capacity would give −1. The value at 50 K hangs on few modes, and is the least sure.

With the heat capacity C, the mean conductivity gives the diffusivity κ/C, which sets how fast a change of temperature spreads, and the effusivity √(κC), which sets how much heat a surface takes up.

| T (K) | κ (W/(m K)) | C (MJ/(m³ K)) | Diffusivity (mm²/s) | Effusivity (W √s/(m² K)) |
| --- | --- | --- | --- | --- |
| 100 | 0.702 | 1.23 | 0.570 | 930 |
| 300 | 0.398 | 1.36 | 0.293 | 740 |
| 600 | 0.311 | 1.37 | 0.227 | 650 |

### Which phonons carry it

| Frequency (THz) | Particle conductivity at 300 K (mW/(m K)) |
| --- | --- |
| 0.00 to 0.22 | 1.4 |
| 0.22 to 0.43 | 43.9 |
| 0.43 to 0.65 | 38.9 |
| 0.65 to 0.87 | 19.7 |
| 0.87 to 1.09 | 12.6 |
| 1.09 to 1.30 | 8.7 |
| 1.30 to 1.52 | 8.3 |
| 1.52 to 1.74 | 4.2 |
| 1.74 to 1.95 | 2.7 |
| 1.95 to 2.17 | 3.2 |
| 2.17 to 2.39 | 2.7 |
| 2.39 to 2.61 | 3.7 |
| 2.61 to 2.82 | 3.5 |
| 2.82 to 3.04 | 2.4 |
| 3.04 to 3.26 | 1.9 |
| 3.26 to 3.48 | 1.6 |
| 3.48 to 3.69 | 1.1 |
| 3.69 to 3.91 | 0.8 |
| 3.91 to 4.13 | 0.2 |
| 4.13 to 4.34 | 0.2 |

| Mean free path up to (nm) | Share of the particle conductivity |
| --- | --- |
| 0.24 | 1.1% |
| 0.48 | 7.3% |
| 0.96 | 20.5% |
| 1.9 | 35.5% |
| 3.9 | 47.1% |
| 7.7 | 56.6% |
| 15 | 66.6% |
| 31 | 86.6% |

Walls a distance L apart add a rate of about v/L to each mode. This is the mean conductivity with them, taking the terms between branches as unchanged, beside that of an isotopically pure crystal.

| T (K) | Large crystal | L = 10 nm | L = 30 nm | L = 100 nm | L = 1,000 nm | No isotopes |
| --- | --- | --- | --- | --- | --- | --- |
| 100 | 0.702 | 0.421 | 0.507 | 0.596 | 0.685 | 0.703 |
| 300 | 0.398 | 0.337 | 0.363 | 0.383 | 0.397 | 0.399 |
| 600 | 0.311 | 0.289 | 0.300 | 0.306 | 0.310 | 0.311 |

### Convergence

At 300 K, as means over directions in W/(m K):

| Run | Wave vectors | Range of the constants (Å) | As particles | Between branches | Total |
| --- | --- | --- | --- | --- | --- |
| Main | 90 | 6.59 | 0.162 | 0.237 | 0.398 |
| Coarser mesh | 40 | 6.59 | 0.142 | 0.238 | 0.381 |
| Coarser mesh and shorter range | 40 | 5.41 | 0.182 | 0.239 | 0.421 |

The bar below also uses the test against r²SCAN+rVV10 that was made for the thermal expansion, in which the potential's harmonic forces were 0.95 times DFT's, and its anharmonic ones 0.97 times.

The runs' differences give an error bar on the mean at 300 K. Where the finer mesh gives more, what a mesh misses is taken to go as its spacing. The particle part goes as the harmonic constants to the power 3.5, over the square of the cubic ones, and the coherence roughly as the root of the harmonic ones. Scaling each set to match DFT's forces gives the last two rows.

| Source | Arithmetic | Change (W/(m K)) |
| --- | --- | --- |
| Mesh, carried on to an endless one | (0.398 − 0.381)/(∛(90/40) − 1) | 0.055 |
| Range of the constants | 0.421 − 0.381 | 0.040 |
| The potential against DFT, in the particle part | 0.162 × (0.97²/0.95^3.5 − 1) | 0.020 |
| The potential against DFT, in the coherence | 0.237 × (1/√0.95 − 1) | 0.006 |

The root of the sum of their squares is 0.071 W/(m K).

A finite mesh misses the longest sound waves, and relaxation times treat collisions that keep the crystal momentum as if they resisted the flow. Both tend to make the value too low, and leaving out four-phonon scattering and defects makes it too high.

## The polymorph's values

| T (K) | Mean over directions (W/(m K)) | Share from coherence between branches | Spread among orderings |
| --- | --- | --- | --- |
| 100 | 0.801 | 20% | 0.048 |
| 200 | 0.516 | 37% | 0.019 |
| 300 | 0.420 | 48% | 0.010 |
| 600 | 0.318 | 66% | 0.0038 |
| 900 | 0.279 | 74% | 0.0024 |

At 300 K the mean is 0.42 ± 0.17 W/(m K). That bar is the mean's alone, and covers the mesh and the range of the third-order constants, and the potential's difference from DFT. It doesn't cover the harmonic supercell's size, four-phonon scattering, the shift of frequencies with temperature or defects, which may matter more.

At 300 K ordering F1-1 conducts 0.367, 0.605 and 0.302 W/(m K) along its conventional axes a, b and c. Half of its particle part comes from mean free paths under 2.4 nm, and grains of 30 nm would bring the average over the orderings down to 0.377 W/(m K).

The error bar is the weighted mean of the orderings' own, which are 0.189 for ordering F1-1 and 0.071 for ordering F1-9. In ordering F1-1 a coarser mesh changes the value at 300 K by −14%, so it isn't converged to better than that. This is the lattice's part alone. If it is a metal, as in the DFT that relaxed it, the electrons carry heat too and scatter the phonons, and both are left out. With the force constants interpolated between the supercell's own wave vectors, ordering F1-1 has imaginary modes down to 0.15i THz, which are left out of any sum that meets them. At q = (−1/2, 1/2, 0) in the conventional cell's reciprocal axes, interpolation gives 0.15i THz, and a supercell that holds that wave vector gives 0.10i THz. That is too slight to show an instability. With the force constants interpolated between the supercell's own wave vectors, ordering F1-9 has imaginary modes down to 0.03i THz, which are left out of any sum that meets them. They may be artefacts of that interpolation. In ordering F1-1 41% of the rms force at 600 K isn't harmonic, so its values at that temperature and above are rough. In ordering F1-9 41% of the rms force at 600 K isn't harmonic, so its values at that temperature and above are rough. The values are for a perfect crystal, and assume that the phase survives at each temperature.


